# Raman spectrum: Ce3Tl2Zn2O9, polymorph S1

The nominal charges in Ce3Tl2Zn2O9 are Ce +4, Tl +1, Zn +2 and O -2.

## The Raman tensors

A vibration scatters light if it changes the polarisability. The modes are from r²SCAN+rVV10. Third-order perturbation theory in r²SCAN, in our DFT code, gives how a shift of each atom changes the cell's polarisability. It bounds its own error by the change between its k-meshes and by a sum rule.

It returned these slopes of the polarisability in Å², for a shift of each atom along each axis, and 4.92 Å² as the bound on any one's error. They were then made to sum to zero over the atoms, and averaged over the symmetry.

| Atom | Shift | xx | yy | zz | yz | xz | xy |
| --- | --- | --- | --- | --- | --- | --- | --- |
| O1 | x | -6.5381 | -13.2566 | -6.4181 | 1.3887 | 1.7421 | -6.4596 |
| O1 | y | -1.2587 | -3.4527 | -2.7246 | 1.4536 | 0.1993 | -7.2657 |
| O1 | z | 4.7809 | 4.1779 | 12.1628 | 1.7106 | 7.1291 | 1.6380 |
| O2 | x | 0.3889 | -4.1760 | -12.7888 | 2.4817 | 9.0921 | -1.2111 |
| O2 | y | -6.3641 | -5.2815 | -9.3188 | -13.7724 | 4.1432 | 0.0048 |
| O2 | z | 22.2206 | 17.6196 | 37.0450 | -1.9412 | -7.1198 | 0.9303 |
| O3 | x | -7.4451 | 0.9333 | -3.2726 | -1.8323 | 1.0174 | 0.1771 |
| O3 | y | -12.7922 | -15.5339 | -10.2984 | -0.5965 | 2.2028 | 4.9709 |
| O3 | z | -5.8010 | -5.4112 | -12.9115 | -3.0151 | -2.4918 | 0.6448 |
| O4 | x | 1.6155 | 2.3874 | -0.9099 | -2.0245 | 8.4269 | 2.1371 |
| O4 | y | -3.6708 | -2.9286 | -1.6604 | -2.2598 | 0.2005 | 1.8087 |
| O4 | z | -1.9643 | -12.6646 | -16.6679 | 0.1039 | -5.6318 | -2.1209 |
| O5 | x | 3.1618 | 4.4275 | -1.1490 | -2.3183 | -1.0445 | 2.6478 |
| O5 | y | -2.1074 | -5.1374 | -3.4651 | -0.8568 | -2.3226 | 4.0020 |
| O5 | z | 0.9657 | -3.3665 | -9.8888 | -4.7929 | -3.7832 | 5.2466 |
| O6 | x | -1.9513 | -3.1111 | -2.5166 | -0.1547 | -3.1581 | 0.4050 |
| O6 | y | -1.4788 | -4.1409 | -2.5029 | 10.5026 | -0.9817 | 2.2722 |
| O6 | z | -15.7684 | -6.2319 | -17.1795 | -2.3670 | -0.4473 | -0.6992 |
| O7 | x | 10.5667 | 11.6394 | 7.2480 | 2.1829 | 1.2861 | 0.6457 |
| O7 | y | 9.1142 | 8.2754 | 4.3863 | -0.3995 | 2.1500 | 0.3111 |
| O7 | z | -20.8217 | -23.8994 | -32.3710 | -4.3750 | -4.3610 | 1.4266 |
| O8 | x | 4.2223 | 4.6048 | 4.8491 | 0.0174 | 3.6720 | 1.4725 |
| O8 | y | 3.1220 | 1.6723 | 1.7396 | -10.5032 | -0.2216 | -1.4157 |
| O8 | z | 20.6886 | 12.1807 | 23.6539 | 1.2316 | 1.1931 | -0.7101 |
| O9 | x | -4.1388 | -4.0366 | -4.2037 | -1.8301 | -12.6862 | 0.1786 |
| O9 | y | 0.8434 | -1.4033 | -1.7368 | 10.3679 | -0.0948 | 0.2743 |
| O9 | z | -13.9330 | 10.9523 | -5.7215 | -1.4465 | -0.2676 | -0.8258 |
| O10 | x | -5.1580 | -5.6321 | -4.9352 | -0.1988 | -10.7528 | -0.2392 |
| O10 | y | -0.5239 | 1.3344 | 1.4640 | 9.9495 | -0.0405 | -0.3477 |
| O10 | z | -14.9363 | 9.8417 | -5.3021 | 1.0799 | -0.7760 | -0.7005 |
| O11 | x | -3.2582 | -4.1269 | -3.6777 | 1.0623 | 10.6168 | 0.1576 |
| O11 | y | 1.8289 | -1.8604 | 3.2769 | -12.0780 | -0.0885 | 0.6994 |
| O11 | z | 13.4488 | -7.5330 | 13.1918 | 0.2529 | -0.3537 | -1.5089 |
| O12 | x | 2.9125 | -0.2855 | 0.9783 | 0.0752 | -10.4431 | 0.2410 |
| O12 | y | -0.7737 | -0.6591 | -1.8422 | 8.3954 | 0.4045 | 0.3221 |
| O12 | z | -6.4733 | 16.5701 | 9.3579 | -0.2741 | 1.9159 | 0.0222 |
| O13 | x | -1.2672 | -0.6414 | -4.4574 | 1.8906 | -7.4770 | -1.4996 |
| O13 | y | 1.0882 | -0.7387 | -6.3583 | 7.6977 | 1.3320 | -2.2279 |
| O13 | z | 6.8164 | 18.8597 | 29.7787 | -4.8859 | -1.8039 | 0.4813 |
| O14 | x | 3.0866 | -0.8294 | 1.1273 | -0.3406 | -10.8221 | 0.3413 |
| O14 | y | 3.2742 | 2.6461 | 2.5187 | 11.7738 | -0.9026 | -1.5762 |
| O14 | z | -5.6051 | 17.1004 | 16.4568 | -1.4936 | -0.4757 | -1.0050 |
| O15 | x | -2.3762 | 0.7234 | -0.5643 | -0.1287 | 10.5639 | 0.3307 |
| O15 | y | -1.7175 | -3.8142 | -1.4839 | -11.6669 | -1.1146 | 0.9161 |
| O15 | z | 9.3255 | -14.7448 | -5.4581 | 0.2692 | -0.4606 | -0.3672 |
| O16 | x | 1.0221 | -0.8590 | 0.0549 | -0.1074 | 9.9185 | -0.0397 |
| O16 | y | -3.3242 | -4.0661 | -2.4348 | -9.9018 | 0.0188 | 0.5255 |
| O16 | z | 8.5626 | -16.0126 | -5.8323 | -0.5961 | 0.4256 | -1.0391 |
| O17 | x | 1.8737 | 5.0640 | 5.7225 | -1.3387 | 11.4843 | 1.8229 |
| O17 | y | 0.6954 | -1.7905 | 1.2043 | -10.3746 | 0.3288 | 0.3094 |
| O17 | z | 14.5737 | -7.6782 | 6.3555 | 1.1040 | 0.5004 | -0.5838 |
| O18 | x | 11.6239 | 15.8448 | 7.5005 | -2.0402 | 6.5367 | 4.2890 |
| O18 | y | -4.8139 | -13.4791 | -2.9777 | 3.5312 | -3.0577 | -0.2856 |
| O18 | z | 9.7171 | 9.0055 | 6.5110 | 0.6879 | -0.8870 | -5.0522 |
| O19 | x | -12.5706 | -11.5632 | -8.7764 | -2.1233 | -2.8372 | -2.0908 |
| O19 | y | -10.2735 | -7.7734 | -7.3926 | -1.2779 | -2.2658 | -2.1810 |
| O19 | z | 13.0769 | 15.9338 | 27.4492 | 10.8311 | 8.6517 | 0.8536 |
| O20 | x | -3.9942 | -5.7932 | -4.5870 | -0.8909 | 1.9951 | -1.0840 |
| O20 | y | 0.3496 | -0.5235 | -4.2930 | -6.1533 | -0.6382 | 0.5640 |
| O20 | z | 15.9923 | 6.3219 | 24.6581 | -4.4717 | 2.3566 | -0.2951 |
| O21 | x | -4.3171 | -2.5052 | -0.7695 | 2.8750 | 11.7660 | 1.4895 |
| O21 | y | -3.6830 | -3.1263 | 0.7413 | -6.0157 | 2.1920 | -2.1524 |
| O21 | z | -10.3571 | -20.8425 | -25.9678 | 5.5016 | 0.1887 | 0.1168 |
| O22 | x | 7.3295 | 5.9976 | 6.1871 | -0.3187 | 9.0311 | -0.0987 |
| O22 | y | 3.4327 | -0.2980 | -3.5828 | -7.5434 | 0.3072 | 1.8958 |
| O22 | z | -8.9993 | -22.4632 | -28.3652 | -6.0027 | 2.5608 | 2.0772 |
| O23 | x | -3.8296 | -5.8184 | -3.1453 | 1.2648 | -7.7961 | -2.7831 |
| O23 | y | 0.1930 | 0.5818 | 0.0430 | 11.7258 | 1.7002 | 0.8602 |
| O23 | z | -19.8311 | -11.4352 | -27.3131 | 0.8126 | 3.3029 | -0.6016 |
| O24 | x | -2.0434 | 3.7829 | -2.9330 | 1.5518 | -7.1921 | 2.6903 |
| O24 | y | 3.7795 | 6.3473 | 3.3245 | 7.7683 | -0.9955 | -0.0214 |
| O24 | z | -23.6068 | -10.6485 | -32.2297 | 2.2365 | -7.4591 | 2.2817 |
| O25 | x | 0.1207 | 1.6688 | 0.3169 | -4.2754 | -2.0445 | 2.7837 |
| O25 | y | 4.9422 | 4.8499 | 0.7772 | -1.4523 | -4.3773 | -4.7671 |
| O25 | z | -7.9932 | -8.5206 | -18.1914 | -6.9742 | -6.6729 | -0.7381 |
| O26 | x | -7.8345 | -6.1514 | -4.5297 | 2.4160 | -11.4859 | -3.9184 |
| O26 | y | 2.2435 | 2.3949 | 6.3878 | 3.1639 | -0.9020 | -0.0277 |
| O26 | z | 9.2852 | 19.7777 | 21.7637 | 1.3935 | 0.6919 | 0.9049 |
| O27 | x | 3.5508 | 1.7769 | 2.8669 | -0.5918 | -9.3432 | -0.5356 |
| O27 | y | -1.5177 | 0.5293 | 1.7997 | 11.2850 | 0.0197 | -1.1394 |
| O27 | z | -13.2665 | 7.7068 | -12.5639 | 0.1070 | 0.6697 | -0.4131 |
| O28 | x | 3.5275 | 2.9769 | 3.5244 | 1.6652 | -10.6064 | 0.6429 |
| O28 | y | 1.0151 | -1.1339 | -2.2927 | 11.1019 | -0.0305 | -0.2836 |
| O28 | z | -12.6051 | 11.6564 | -5.9634 | -0.8571 | 0.8357 | -1.9422 |
| O29 | x | -1.7144 | 0.6545 | -0.4528 | 0.1718 | -11.7187 | 0.3494 |
| O29 | y | -3.8259 | -3.7359 | -4.3757 | 10.0437 | 0.4445 | -0.9166 |
| O29 | z | -9.9887 | 14.6679 | 11.6620 | -0.6979 | -1.3664 | -1.5621 |
| O30 | x | -1.3715 | 1.4775 | -0.7662 | 0.1050 | -9.8190 | 0.3307 |
| O30 | y | 6.4954 | 6.1248 | 6.3804 | 11.3646 | -0.1584 | 0.8851 |
| O30 | z | -9.8819 | 14.9879 | 6.5893 | 1.2681 | -1.6754 | -0.8207 |
| O31 | x | 0.5921 | 2.2425 | 2.0649 | 1.3584 | 8.4874 | -2.2300 |
| O31 | y | -0.0012 | 2.7852 | -1.1665 | -10.3956 | -0.2905 | 0.1567 |
| O31 | z | 14.3081 | -8.5523 | 8.0002 | -0.2401 | -0.0998 | -1.6320 |
| O32 | x | -0.3957 | -1.6928 | -2.1644 | -1.6485 | 10.6263 | 0.6615 |
| O32 | y | -1.5008 | 2.0834 | -3.0200 | -10.8714 | 0.1401 | 0.8259 |
| O32 | z | 13.8327 | -7.0679 | 11.2821 | 0.3305 | 0.6713 | -0.4584 |
| O33 | x | 2.0061 | -1.0910 | 0.1415 | 0.0922 | 10.9992 | -0.9175 |
| O33 | y | 0.6547 | 2.7877 | 1.1760 | -9.5131 | -0.5878 | -0.5646 |
| O33 | z | 5.8841 | -13.1409 | -16.9643 | -0.0468 | -0.4729 | -0.7950 |
| O34 | x | -2.5463 | 1.2767 | -1.1197 | -0.0325 | 11.7369 | -0.0146 |
| O34 | y | 1.2554 | 2.9286 | 1.4561 | -11.0150 | 1.2662 | 0.5126 |
| O34 | z | 10.7260 | -11.5516 | -6.0090 | 0.3944 | -0.6475 | -1.6106 |
| O35 | x | -2.4334 | 1.2166 | -0.6772 | -2.4989 | -12.8311 | -0.8615 |
| O35 | y | -0.5161 | 7.0804 | 13.1997 | 7.2469 | -1.2365 | 1.4616 |
| O35 | z | 12.6110 | 31.5201 | 34.6620 | 7.3657 | 0.9811 | -2.1733 |
| O36 | x | -14.8298 | -10.1424 | -3.0633 | 0.9411 | 0.7028 | 6.7341 |
| O36 | y | -7.6100 | 0.5439 | 0.7342 | 0.9564 | 2.1212 | 0.2459 |
| O36 | z | -7.9071 | -8.1193 | -3.2504 | 0.6560 | 3.2575 | 6.4472 |
| Zn1 | x | 6.4599 | -1.7350 | 5.4331 | -0.6687 | 0.3492 | -0.9984 |
| Zn1 | y | 0.2574 | 7.2982 | 3.8784 | -1.3966 | -1.0595 | -1.7615 |
| Zn1 | z | 10.0959 | 12.0761 | 6.9959 | -0.3547 | 1.8499 | -1.4656 |
| Zn2 | x | -7.2992 | 0.3463 | -7.0045 | 0.3096 | -0.6875 | -1.9586 |
| Zn2 | y | 3.0583 | 3.4604 | 3.0736 | 1.6725 | -0.8749 | -0.8690 |
| Zn2 | z | 3.0672 | 8.5258 | 10.0124 | -0.9434 | 0.9202 | 1.1399 |
| Zn3 | x | -4.9632 | -6.3878 | -1.4036 | -1.3060 | -2.4719 | -2.3992 |
| Zn3 | y | -3.4609 | -3.7797 | -2.4468 | -3.3518 | -1.2199 | 0.6538 |
| Zn3 | z | -13.4986 | -12.3501 | -8.6644 | -2.5490 | 0.6593 | 8.0481 |
| Zn4 | x | 5.1565 | 3.0194 | 1.4543 | 2.3755 | 1.1093 | -0.0159 |
| Zn4 | y | -3.9299 | 7.8131 | 4.6432 | -0.7399 | 1.3913 | 2.9430 |
| Zn4 | z | -19.5242 | -10.0437 | -17.0960 | -2.1656 | -3.3249 | -2.9643 |
| Zn5 | x | -6.9864 | -9.2531 | -2.0498 | 0.6617 | 1.4249 | -2.2054 |
| Zn5 | y | -1.9606 | -0.7073 | 5.4277 | 2.1819 | 1.0227 | 1.6626 |
| Zn5 | z | 6.2989 | 6.5439 | 11.0033 | 0.9921 | 1.1230 | -0.9041 |
| Zn6 | x | 4.6221 | 3.7487 | 4.4808 | 0.8355 | 1.9528 | -0.3566 |
| Zn6 | y | -3.7567 | -11.7579 | -10.1971 | -0.5274 | 0.8794 | -1.9179 |
| Zn6 | z | 10.1475 | 5.3571 | 13.9944 | 0.0722 | 2.1183 | 4.8999 |
| Zn7 | x | 1.0016 | 7.6201 | 2.9042 | -1.5014 | -0.9856 | 1.1760 |
| Zn7 | y | 6.9866 | -3.3988 | -3.6712 | -0.9556 | -0.2993 | 0.3524 |
| Zn7 | z | -9.4736 | -5.3207 | -10.9653 | -2.4518 | -5.9434 | -0.5878 |
| Zn8 | x | -2.2660 | -1.6491 | -4.6433 | 0.0813 | -3.2921 | -5.8453 |
| Zn8 | y | 9.5872 | 6.2581 | 0.8158 | 1.5166 | -2.4578 | -1.4623 |
| Zn8 | z | 2.1495 | -3.5265 | 2.9883 | 3.3311 | 2.1404 | -0.6738 |
| Ce1 | x | 1.3861 | -0.0106 | 0.4710 | 0.9197 | -2.4604 | -0.0157 |
| Ce1 | y | 0.7052 | -1.8412 | -0.0129 | 2.2385 | -0.3840 | 0.2218 |
| Ce1 | z | 0.1085 | -4.7278 | -3.8715 | 0.3495 | 0.8381 | 2.0612 |
| Ce2 | x | -0.0557 | -1.8760 | 0.1695 | 0.7580 | -1.0848 | -0.4877 |
| Ce2 | y | -1.1785 | 1.4887 | 0.2203 | 0.3198 | 0.4351 | -0.7926 |
| Ce2 | z | -1.6171 | -3.0868 | -4.8264 | 0.0657 | -0.1586 | 1.5265 |
| Ce3 | x | -8.6657 | -8.7409 | -7.1788 | -5.4255 | 4.2223 | 3.1073 |
| Ce3 | y | 1.6588 | 4.0272 | 3.5832 | -2.0587 | -3.2608 | -3.0026 |
| Ce3 | z | 16.1789 | 13.1698 | 24.5853 | 2.2143 | -0.9420 | -1.0479 |
| Ce4 | x | 5.6274 | 4.2770 | 4.7194 | 3.9543 | -0.9123 | 1.2625 |
| Ce4 | y | -0.2795 | 1.1074 | -2.5661 | -0.2330 | 3.4935 | 1.0968 |
| Ce4 | z | -22.7686 | -29.0494 | -47.6089 | -1.8934 | -1.1212 | -0.5107 |
| Ce5 | x | 8.0158 | 7.2962 | 7.7396 | -3.6062 | -8.0228 | -0.1785 |
| Ce5 | y | 1.2130 | 2.8298 | 9.5083 | 1.3614 | -9.2118 | 2.5132 |
| Ce5 | z | -18.6987 | -21.9865 | -38.0992 | 2.4558 | 0.9407 | 0.4795 |
| Ce6 | x | 1.7122 | -0.8963 | 2.8586 | 4.0550 | 1.7016 | -2.2721 |
| Ce6 | y | 0.5799 | 2.6323 | 2.2759 | -1.2441 | 3.2597 | -3.4459 |
| Ce6 | z | 5.1327 | 5.5683 | 18.6716 | 1.1825 | 0.8245 | 2.4323 |
| Ce7 | x | -0.6492 | 1.5515 | -0.2927 | -0.6267 | 2.8317 | 0.2881 |
| Ce7 | y | 0.2435 | 3.0235 | 1.0558 | -1.5024 | 0.0870 | 0.5548 |
| Ce7 | z | -1.5048 | 0.0627 | -2.1717 | 0.1127 | -0.1695 | 2.1926 |
| Ce8 | x | -1.8287 | -0.5523 | 0.7473 | -1.2567 | -0.3280 | -0.0566 |
| Ce8 | y | -0.5333 | -3.1571 | -0.9362 | -0.3062 | -0.2702 | 0.0154 |
| Ce8 | z | 1.5444 | -1.3672 | 0.6908 | -0.4985 | -0.3543 | 2.4050 |
| Ce9 | x | 3.8457 | 2.4871 | 1.3877 | -4.7211 | -1.2754 | -3.3476 |
| Ce9 | y | -8.3455 | -8.9976 | -7.2577 | 4.8248 | -5.6785 | 2.8785 |
| Ce9 | z | 16.8614 | 19.7316 | 33.8963 | -1.3806 | 5.9663 | -0.9283 |
| Ce10 | x | 4.9740 | 6.3767 | 8.0357 | 3.0906 | 2.2447 | 1.8746 |
| Ce10 | y | -0.7749 | -2.5897 | -6.7372 | 3.4295 | 7.3544 | 1.7508 |
| Ce10 | z | -16.4099 | -20.9110 | -38.0736 | -3.2143 | -0.7716 | 0.3120 |
| Ce11 | x | 7.7351 | 0.1897 | 0.5446 | -1.4197 | 4.2023 | 3.4897 |
| Ce11 | y | 6.8474 | 3.2270 | 7.4676 | -7.6987 | -0.2935 | -1.7506 |
| Ce11 | z | -10.0263 | -15.8750 | -25.6671 | -3.0729 | 1.5817 | 3.9307 |
| Ce12 | x | -5.3277 | -3.7265 | -3.5786 | 2.1851 | 4.6569 | 0.3567 |
| Ce12 | y | -0.6462 | -2.2022 | 0.3118 | 4.9663 | 3.1698 | -0.0301 |
| Ce12 | z | 26.5510 | 28.0512 | 49.0597 | 1.5459 | 2.3880 | 0.4113 |
| Tl1 | x | 0.3683 | -10.1451 | 11.6578 | 5.0173 | 4.1511 | 5.0956 |
| Tl1 | y | 3.5754 | 2.5616 | -5.8329 | 8.2732 | 6.1403 | -6.5974 |
| Tl1 | z | 3.6548 | 5.9241 | -17.0918 | -4.3819 | 1.6626 | 6.9054 |
| Tl2 | x | 17.4484 | 26.5042 | 10.0267 | 6.1820 | 0.5793 | -5.3586 |
| Tl2 | y | 8.4308 | 20.3504 | 7.7041 | -1.2376 | 5.7336 | 3.4384 |
| Tl2 | z | 3.8177 | 0.3715 | 15.3495 | 7.2210 | 1.2770 | 3.6799 |
| Tl3 | x | 10.4142 | 9.3145 | -1.1496 | 3.0900 | 5.2274 | -2.1944 |
| Tl3 | y | -8.6548 | 0.3138 | 0.1145 | 6.1224 | 1.1022 | 5.6488 |
| Tl3 | z | 8.6087 | 13.1448 | -0.6997 | -1.8707 | -5.6005 | 3.0426 |
| Tl4 | x | 13.0936 | 14.1259 | 14.0356 | -6.9497 | 0.2010 | 4.3060 |
| Tl4 | y | -2.3493 | -5.5460 | -0.2167 | 0.9774 | -7.3499 | 7.1050 |
| Tl4 | z | 5.5477 | 0.8356 | 0.1923 | 4.4642 | 8.7221 | -7.9766 |
| Tl5 | x | -0.4086 | -4.0268 | -4.2814 | -2.0051 | -5.3624 | -4.5939 |
| Tl5 | y | -8.4749 | -11.4597 | -2.5700 | -2.8652 | 3.5900 | 0.3577 |
| Tl5 | z | -0.0997 | 0.8291 | 3.5525 | -2.1946 | 3.0887 | -9.0234 |
| Tl6 | x | -1.7687 | -1.2386 | -4.0434 | 5.2844 | -7.5495 | 2.2530 |
| Tl6 | y | -1.0148 | -3.5844 | -0.7549 | -5.6622 | 5.1394 | 2.9016 |
| Tl6 | z | -8.6473 | -7.3693 | 10.9131 | 0.5453 | -1.0257 | 5.9373 |
| Tl7 | x | -3.1246 | -11.7299 | -7.1053 | -5.0899 | 1.8968 | -0.2582 |
| Tl7 | y | 12.8701 | 20.3267 | 11.8341 | 0.7034 | -6.5623 | -6.7166 |
| Tl7 | z | 1.4989 | -1.7664 | -3.4560 | 8.2695 | -1.0164 | -7.6339 |
| Tl8 | x | -16.1043 | -11.8723 | 1.3609 | -1.0691 | 0.0376 | 2.7884 |
| Tl8 | y | 12.7723 | 0.2154 | 3.6032 | -10.4894 | -2.7398 | -4.3999 |
| Tl8 | z | 3.9286 | -1.8073 | 3.9576 | 1.2904 | -3.7513 | -11.1039 |

Summing over the atoms with a mode's eigenvector, over the roots of the masses, gives its Raman tensor, in Å²/√amu. A degenerate mode has one for each partner.

| cm⁻¹ | Symmetry | xx | yy | zz | yz | xz | xy |
| --- | --- | --- | --- | --- | --- | --- | --- |
| 26.0 | A | 0.320 | -0.391 | 0.069 | -0.178 | 0.166 | 0.153 |
| 29.6 | A | -0.002 | 0.091 | 0.072 | 0.241 | 0.034 | 0.131 |
| 31.8 | A | -0.237 | 0.067 | 0.050 | -0.182 | -0.034 | 0.243 |
| 34.5 | A | -0.130 | -0.095 | 0.059 | 0.046 | -0.032 | -0.235 |
| 35.9 | A | 0.363 | 0.256 | -0.053 | 0.099 | -0.513 | -0.389 |
| 38.3 | A | 0.030 | -0.171 | 0.108 | 0.091 | -0.351 | -0.021 |
| 40.9 | A | 0.350 | 0.529 | -0.394 | -0.493 | -0.021 | -0.228 |
| 42.0 | A | -0.226 | -0.098 | 0.444 | 0.395 | -0.127 | 0.331 |
| 44.7 | A | 0.103 | 0.177 | 0.081 | 0.043 | -0.255 | -0.272 |
| 45.2 | A | 0.441 | -0.163 | 0.508 | -0.296 | -0.217 | 0.309 |
| 48.7 | A | 0.209 | 0.265 | 0.014 | -0.171 | -0.138 | -0.293 |
| 50.5 | A | -0.731 | -0.080 | 0.344 | 0.028 | -0.019 | 0.339 |
| 52.6 | A | 0.328 | 0.223 | 0.452 | -0.832 | -0.223 | 0.109 |
| 56.2 | A | -0.192 | 0.314 | 0.505 | -0.166 | -0.042 | 0.445 |
| 57.9 | A | 0.354 | 0.768 | -0.131 | -0.045 | 0.481 | 0.251 |
| 60.2 | A | 0.276 | -0.224 | 0.448 | -0.399 | -0.388 | 0.543 |
| 61.3 | A | -0.648 | 0.606 | 0.373 | 0.177 | -0.150 | 0.915 |
| 62.9 | A | -0.152 | -0.308 | 0.072 | 0.232 | 0.043 | -0.641 |
| 66.5 | A | -0.139 | 0.376 | 0.014 | 0.050 | 0.515 | 0.319 |
| 67.0 | A | -0.267 | -0.253 | 0.000 | 1.107 | 1.056 | 0.244 |
| 71.3 | A | 0.074 | -0.533 | 0.095 | -0.017 | -0.410 | -0.369 |
| 73.1 | A | -0.215 | -0.465 | -0.425 | 0.518 | -0.801 | 0.066 |
| 74.8 | A | -0.754 | -1.443 | -0.553 | -0.456 | 0.223 | 0.588 |
| 76.6 | A | -0.321 | -0.776 | -0.490 | -0.087 | 0.633 | -0.703 |
| 78.0 | A | -0.503 | -1.170 | -0.566 | -0.269 | 0.309 | -0.224 |
| 79.6 | A | -0.494 | -0.149 | -0.187 | 0.734 | -0.251 | 0.099 |
| 84.2 | A | 0.007 | -0.279 | -0.276 | -0.122 | -0.349 | 0.137 |
| 84.9 | A | -1.707 | -2.034 | -1.285 | -0.054 | -0.160 | 0.167 |
| 88.4 | A | 0.219 | -0.320 | 0.076 | -0.649 | -0.119 | -0.086 |
| 92.3 | A | 0.102 | -0.182 | -0.244 | -0.212 | 0.027 | 0.031 |
| 94.0 | A | 0.034 | 0.622 | -0.261 | 0.152 | -0.374 | -0.182 |
| 97.8 | A | 0.380 | -0.123 | 0.260 | 0.183 | -0.105 | -0.263 |
| 99.6 | A | 0.502 | 1.384 | 1.023 | 0.005 | -0.095 | 0.041 |
| 100.5 | A | -0.183 | 0.223 | 0.246 | -0.208 | 0.061 | 0.005 |
| 101.1 | A | -0.958 | -0.773 | -0.501 | 0.658 | -0.545 | -0.045 |
| 102.7 | A | -0.762 | -0.780 | -0.552 | -0.172 | 0.108 | -0.208 |
| 103.3 | A | 0.036 | 0.374 | 0.046 | -0.069 | -0.123 | 0.002 |
| 104.1 | A | -0.349 | -0.757 | 0.038 | -0.271 | 0.182 | 0.211 |
| 107.0 | A | 0.072 | 0.227 | -0.412 | -0.195 | -0.049 | -0.277 |
| 107.6 | A | -0.014 | -0.502 | -0.785 | -0.139 | -0.135 | 0.068 |
| 108.7 | A | 0.079 | -0.127 | 0.104 | 0.171 | 0.055 | -0.254 |
| 108.7 | A | -0.135 | 0.099 | 0.209 | 0.106 | 0.429 | -0.022 |
| 111.2 | A | 0.060 | 0.571 | 0.907 | 0.005 | 0.070 | -0.255 |
| 111.8 | A | 0.851 | 0.862 | 0.521 | -0.291 | -0.616 | -0.078 |
| 117.1 | A | -0.215 | -0.148 | 0.095 | 0.122 | 0.402 | -0.267 |
| 117.3 | A | 0.584 | 0.269 | -0.045 | -0.156 | -0.422 | -0.002 |
| 121.5 | A | 0.298 | 0.394 | -0.202 | 0.050 | 0.085 | 0.205 |
| 122.1 | A | -0.228 | -0.231 | -0.819 | -0.156 | 0.123 | -0.050 |
| 123.2 | A | 0.629 | 0.438 | 0.869 | -0.358 | 0.088 | 0.255 |
| 124.6 | A | 0.049 | -0.331 | -0.089 | 0.135 | 0.195 | -0.291 |
| 126.3 | A | 0.676 | 0.703 | -0.247 | -0.354 | -0.261 | -0.045 |
| 127.7 | A | -0.098 | 0.144 | -0.176 | 0.264 | 0.095 | 0.036 |
| 129.2 | A | 0.160 | 0.173 | 0.115 | -0.095 | 0.168 | 0.423 |
| 131.1 | A | -0.121 | -0.178 | -0.370 | 0.254 | 0.011 | -0.198 |
| 132.2 | A | 0.024 | -0.024 | 0.209 | -0.148 | 0.206 | 0.254 |
| 134.2 | A | 0.205 | 0.378 | 0.412 | 0.166 | 0.009 | 0.135 |
| 135.3 | A | 0.166 | -0.471 | 0.210 | -0.007 | 0.216 | 0.172 |
| 139.2 | A | -0.006 | -0.310 | -0.639 | 0.080 | 0.197 | 0.168 |
| 142.1 | A | 0.007 | 0.708 | 0.788 | 0.024 | 0.521 | 0.417 |
| 143.2 | A | 0.458 | 0.756 | -0.356 | -0.130 | -0.092 | -0.152 |
| 149.3 | A | -0.112 | 0.635 | 0.066 | -0.255 | -0.479 | 0.450 |
| 151.1 | A | -1.724 | -0.763 | -0.707 | -0.464 | -0.291 | 0.271 |
| 157.1 | A | 1.022 | 0.153 | 0.382 | -0.732 | 0.099 | 0.314 |
| 160.7 | A | -0.360 | -0.173 | -0.446 | 0.021 | -0.162 | 0.330 |
| 161.2 | A | -0.464 | -0.569 | -1.017 | 0.123 | -0.336 | -0.460 |
| 166.4 | A | -0.205 | -0.095 | -0.185 | -0.795 | -0.916 | 0.003 |
| 167.7 | A | -0.359 | -0.066 | -0.208 | -0.562 | -1.271 | 0.164 |
| 170.0 | A | -0.605 | 0.009 | -0.623 | -0.306 | 0.135 | 0.119 |
| 171.5 | A | 0.142 | 0.127 | 0.041 | -0.366 | 0.519 | 0.126 |
| 180.0 | A | -0.171 | -1.397 | -0.227 | -0.967 | -0.230 | 0.403 |
| 180.4 | A | 0.222 | -1.706 | -0.346 | 0.332 | -0.250 | -0.134 |
| 184.3 | A | 0.066 | -0.136 | -0.573 | 0.048 | 0.129 | 0.024 |
| 185.9 | A | 0.711 | 0.562 | 0.290 | 0.559 | -0.352 | -0.136 |
| 189.0 | A | -0.714 | 0.030 | -1.185 | -0.297 | 0.485 | 0.416 |
| 191.4 | A | 0.953 | 0.306 | 0.461 | -0.027 | 0.530 | 0.088 |
| 193.4 | A | -0.054 | -0.116 | 0.439 | -0.481 | -0.285 | 0.391 |
| 195.8 | A | -0.272 | 1.131 | -0.141 | -0.541 | -0.089 | 0.245 |
| 197.0 | A | -0.679 | 0.604 | 0.010 | 0.918 | -0.435 | -0.014 |
| 200.1 | A | -0.435 | -0.421 | -1.192 | 0.038 | -0.652 | 0.194 |
| 201.3 | A | -0.353 | 0.152 | -0.314 | -0.570 | 0.433 | 0.250 |
| 205.2 | A | 1.168 | -1.119 | 0.957 | 0.239 | 0.807 | 0.019 |
| 208.9 | A | -0.403 | -0.718 | 0.160 | -0.091 | -0.821 | 0.022 |
| 211.6 | A | 0.365 | -0.365 | -0.857 | -0.052 | -0.561 | 0.459 |
| 213.3 | A | 0.386 | -1.347 | -1.026 | -0.557 | -0.749 | 0.275 |
| 218.4 | A | -0.105 | 0.657 | 1.238 | 0.203 | -0.387 | 0.676 |
| 221.9 | A | 0.534 | 0.190 | 0.351 | 0.550 | 0.877 | -0.663 |
| 222.7 | A | -0.583 | -0.059 | -0.488 | -1.255 | -0.092 | 0.472 |
| 224.5 | A | 0.323 | -0.233 | 1.837 | 0.918 | 0.330 | -0.121 |
| 226.2 | A | 0.245 | -0.026 | -0.225 | 0.054 | -0.186 | -0.514 |
| 227.8 | A | 0.176 | -0.539 | 0.758 | -1.134 | -0.224 | 1.577 |
| 232.2 | A | -0.409 | -0.531 | 0.317 | 0.175 | 0.002 | 0.375 |
| 234.3 | A | 0.661 | -1.318 | -0.697 | -0.780 | -0.200 | -0.269 |
| 236.2 | A | 1.032 | 0.221 | 1.535 | -0.686 | 0.054 | -0.519 |
| 239.2 | A | -1.291 | -1.058 | -1.252 | 1.001 | 1.042 | 0.861 |
| 239.9 | A | -0.423 | 1.885 | 1.061 | -0.414 | -1.296 | 0.628 |
| 240.9 | A | -0.207 | 0.096 | 0.379 | -0.584 | -0.568 | 0.131 |
| 242.3 | A | 0.093 | 0.648 | 1.554 | -0.761 | -0.098 | -0.248 |
| 246.3 | A | 0.588 | -0.670 | 0.420 | -1.358 | 0.576 | 0.480 |
| 251.1 | A | -0.118 | -0.335 | 0.549 | -1.195 | 0.480 | -0.910 |
| 251.8 | A | -0.726 | -1.034 | -1.463 | 1.909 | -0.173 | 0.392 |
| 253.7 | A | 1.318 | -0.449 | 0.441 | -0.528 | 0.930 | 0.064 |
| 257.0 | A | 0.219 | -0.972 | 0.602 | 0.318 | 0.482 | 0.908 |
| 259.7 | A | 1.549 | 2.249 | 0.906 | -1.087 | 0.778 | -0.981 |
| 261.0 | A | 1.817 | -0.036 | 0.795 | 0.221 | 0.293 | -0.820 |
| 264.5 | A | -1.993 | -4.590 | -0.934 | 1.033 | 0.225 | 0.305 |
| 268.4 | A | -1.319 | -0.388 | -0.121 | 1.397 | 0.213 | 0.476 |
| 269.1 | A | 0.382 | 1.183 | -0.068 | -0.963 | -1.851 | -0.407 |
| 271.1 | A | 2.447 | 2.632 | 2.074 | 1.870 | 0.960 | -0.380 |
| 276.7 | A | 2.068 | 1.211 | 0.741 | -0.373 | -0.026 | -0.102 |
| 279.5 | A | 1.152 | 0.080 | -1.239 | 1.304 | -0.257 | 0.571 |
| 281.3 | A | 0.217 | 0.170 | 0.039 | 0.550 | 2.160 | -0.011 |
| 287.9 | A | 0.784 | 0.344 | -0.078 | -1.916 | -0.679 | 0.003 |
| 289.0 | A | -0.565 | -0.082 | -0.883 | -0.208 | -0.321 | 0.686 |
| 293.2 | A | 1.091 | -1.155 | 0.680 | -3.151 | -0.943 | 0.037 |
| 297.2 | A | -1.160 | -1.057 | -0.864 | 0.944 | 0.480 | -0.118 |
| 301.8 | A | 0.445 | -0.723 | -0.670 | 1.000 | 1.288 | 0.873 |
| 306.8 | A | -1.644 | 2.103 | -0.468 | -1.611 | 1.853 | -0.030 |
| 310.3 | A | 0.323 | 0.400 | 1.041 | 0.550 | -1.366 | -0.333 |
| 315.6 | A | 0.628 | -0.613 | 0.851 | 0.629 | 2.134 | 0.517 |
| 328.9 | A | -0.261 | 0.126 | 0.062 | 0.018 | -1.509 | -0.181 |
| 330.0 | A | -1.873 | 0.361 | -1.121 | -0.065 | -1.284 | 0.134 |
| 333.6 | A | -0.563 | -0.705 | -0.978 | -0.446 | -0.054 | -0.388 |
| 337.1 | A | 0.174 | -1.274 | -0.462 | -1.911 | 0.823 | 0.006 |
| 338.3 | A | -1.317 | 2.032 | 0.713 | 0.319 | 0.474 | 0.361 |
| 341.6 | A | 1.052 | -0.657 | 1.110 | -0.828 | -0.189 | 0.014 |
| 345.2 | A | -0.953 | 1.016 | 0.046 | 1.075 | -0.892 | -0.195 |
| 347.2 | A | -0.056 | 0.301 | 0.100 | 1.245 | -0.932 | -0.245 |
| 348.2 | A | -0.115 | 0.714 | -0.684 | -0.169 | -0.393 | -0.076 |
| 349.0 | A | -1.196 | -1.508 | -3.220 | -1.195 | 2.439 | 0.354 |
| 351.9 | A | -0.587 | -0.403 | -0.717 | -1.804 | 0.259 | 0.488 |
| 352.8 | A | 1.187 | -0.470 | 1.432 | -1.640 | 1.018 | -0.450 |
| 357.9 | A | -1.309 | 1.160 | 1.097 | -0.481 | -0.217 | -0.081 |
| 359.4 | A | -1.364 | -0.285 | -2.261 | -1.809 | -0.717 | -0.654 |
| 365.1 | A | -0.149 | 0.383 | 1.114 | -0.786 | 0.468 | -0.349 |
| 365.9 | A | -1.255 | 0.490 | -2.594 | -1.062 | 0.715 | 0.993 |
| 368.6 | A | 0.304 | -0.252 | -0.200 | -0.186 | 0.136 | -0.020 |
| 371.6 | A | -2.164 | 2.264 | 1.718 | 0.441 | -0.418 | -0.538 |
| 371.7 | A | 0.006 | -2.151 | -0.924 | 0.335 | -1.137 | -0.329 |
| 374.1 | A | 2.477 | 0.600 | 2.442 | 0.646 | 2.655 | 0.224 |
| 384.6 | A | -0.960 | -2.466 | -2.751 | 0.818 | -0.754 | 0.234 |
| 385.9 | A | -0.208 | -3.129 | -2.926 | -0.767 | 2.705 | 0.523 |
| 392.3 | A | 1.027 | 3.934 | 5.245 | -0.658 | -0.714 | -0.503 |
| 395.6 | A | -5.054 | 5.040 | 1.888 | -0.690 | 1.026 | 1.121 |
| 403.8 | A | 1.218 | 3.586 | 3.436 | 1.436 | -1.050 | 0.047 |
| 404.4 | A | -2.256 | 0.681 | -2.741 | 1.387 | -0.328 | 0.091 |
| 408.5 | A | -0.047 | -0.734 | 1.101 | 0.319 | 1.572 | 1.205 |
| 410.2 | A | -5.518 | 6.272 | 2.443 | -0.526 | 0.483 | 0.602 |
| 417.7 | A | 1.868 | 1.461 | 7.187 | 1.470 | -1.573 | -0.192 |
| 422.9 | A | -0.032 | 0.406 | -0.107 | -1.542 | -1.691 | 0.498 |
| 426.0 | A | 1.184 | -0.632 | -0.995 | 3.919 | -7.303 | 0.413 |
| 427.3 | A | 1.042 | -1.421 | 1.107 | -5.835 | -4.657 | 0.224 |
| 431.1 | A | -3.906 | 1.877 | -2.677 | -5.509 | 0.578 | -0.076 |
| 432.3 | A | 5.566 | -1.466 | 2.605 | -2.624 | 3.043 | 1.250 |
| 434.7 | A | -1.270 | 0.279 | -0.524 | 2.788 | 3.292 | -0.118 |
| 437.9 | A | -2.112 | -2.723 | -2.652 | -0.613 | 0.399 | 0.283 |
| 440.6 | A | -3.250 | 5.747 | 2.133 | 0.779 | -0.741 | -0.191 |
| 441.6 | A | -0.497 | 0.618 | -1.328 | -1.981 | 0.178 | 0.615 |
| 445.1 | A | -1.675 | 0.772 | -2.153 | 0.003 | 0.897 | 0.405 |
| 446.3 | A | -0.026 | 0.929 | 0.967 | -1.600 | -1.678 | 0.094 |
| 447.4 | A | -0.495 | 1.345 | 2.262 | 1.900 | 1.605 | -0.381 |
| 450.6 | A | 1.990 | 2.468 | 4.206 | 0.146 | 1.404 | -0.351 |
| 458.6 | A | 0.226 | -3.470 | -1.130 | 0.016 | -1.072 | 0.502 |
| 459.8 | A | -1.478 | 1.713 | 2.998 | 0.247 | -0.314 | 0.640 |
| 471.9 | A | 0.753 | 1.608 | -0.490 | -0.400 | -0.233 | -0.912 |
| 476.8 | A | 0.244 | 3.830 | -0.650 | 0.204 | -0.352 | 0.502 |
| 480.2 | A | -1.524 | 0.607 | -0.164 | 0.224 | 1.660 | 0.777 |
| 486.5 | A | 0.471 | -1.110 | -1.127 | 1.022 | 0.649 | -0.298 |
| 499.5 | A | -0.925 | 0.905 | 1.801 | -0.014 | 0.467 | -0.074 |
| 504.6 | A | -9.169 | -10.610 | -16.725 | -1.051 | -1.952 | -0.306 |
| 511.3 | A | -3.644 | -3.305 | -8.275 | -0.571 | 1.208 | 1.194 |
| 516.8 | A | 2.749 | 2.381 | 3.485 | -0.236 | 0.941 | 0.036 |
| 522.6 | A | 1.926 | 1.535 | 3.744 | -0.333 | 0.095 | 0.725 |
| 525.7 | A | -1.192 | -0.593 | -1.689 | -1.371 | -0.285 | 0.166 |
| 528.8 | A | 4.195 | 5.137 | 5.872 | 0.959 | 0.194 | -0.909 |
| 529.9 | A | 0.576 | 0.501 | 0.805 | 0.050 | -0.362 | 0.924 |
| 533.5 | A | 0.684 | -0.016 | 1.091 | 0.998 | 0.635 | -0.652 |
| 541.1 | A | -0.128 | -1.175 | -0.534 | -0.083 | 0.462 | 0.565 |
| 544.9 | A | -0.107 | 1.733 | 1.313 | -0.273 | -0.975 | 0.584 |
| 556.4 | A | -1.529 | -2.129 | -1.481 | -0.631 | -0.828 | 0.764 |
| 564.1 | A | -5.711 | -5.818 | -9.631 | 0.480 | -0.155 | -0.085 |
| 569.0 | A | 1.494 | 1.060 | 5.869 | -0.019 | 0.405 | 0.185 |
| 571.4 | A | 0.893 | -0.447 | 0.531 | -0.717 | -0.871 | -0.103 |
| 583.3 | A | 7.495 | 5.793 | 7.584 | -0.110 | 1.077 | 0.614 |
| 595.0 | A | 1.620 | 2.003 | 2.091 | 1.287 | 0.607 | 0.412 |
| 609.9 | A | 0.338 | -1.788 | -0.423 | -0.369 | 1.312 | 0.285 |
| 613.0 | A | 0.906 | -1.028 | -0.155 | -0.668 | 0.184 | 0.126 |
| 633.7 | A | -4.787 | -4.998 | -6.280 | -1.755 | -1.247 | -0.472 |
| 643.9 | A | -4.138 | -4.360 | -6.134 | 0.377 | 0.344 | -0.206 |
| 665.0 | A | 5.132 | 5.550 | 6.078 | 0.992 | 1.436 | -0.274 |

## The lines of a powder

A powder sees only a tensor's mean a and its anisotropy γ, summed in squares over any partners. The activity, here for each primitive cell, is 45a² + 7γ², and the depolarisation ratio is 3γ²/(45a² + 4γ²), which is 0.75 unless the mode keeps the whole symmetry. For the strongest line, at 505 cm⁻¹ (A), a² = 148.0646 and γ² = 63.3084 Å⁴/amu, so 45a² + 7γ² = 7106.07. A line's area is the activity times (ν₀ − ν)⁴ (n + 1)/ν, where ν₀ is the laser's 18,797 cm⁻¹ and n is the mode's occupation, here 0.098 at 300 K. These modes include polar ones. Light that is sent straight back makes a wave along its own path, whose field mixes those modes and moves some of their scattering to other frequencies. So the waves were found for 300 directions, and each one's scattering was shared among the modes that it is made of, with a weight of 1/(1 + (Δ/15 cm⁻¹)⁴) for its distance Δ from each. That usually lowers a polar line's activity, and mixing can raise it. The depolarisation ratios are those of the plain tensors. For this line the activity that is seen becomes 5801.55. As the share of the light that is sent straight back, this line's is 855 × 10⁻⁹ per cm and steradian.

| cm⁻¹ | Symmetry | a² | γ² | Activity (Å⁴/amu) | Activity seen | Depolarisation | Area (strongest = 100) | Kinetic energy and motion |
| --- | --- | --- | --- | --- | --- | --- | --- | --- |
| 26.0 | A | 0 | 0.638 | 4.47 | 4.44 | 0.75 | 12.8 | Tl 76% |
| 29.6 | A | 0.0029 | 0.236 | 1.78 | 1.78 | 0.66 | 4.0 | Tl 85% |
| 31.8 | A | 0.0016 | 0.367 | 2.64 | 2.54 | 0.72 | 5.0 | Tl 76%, Ce 15% |
| 34.5 | A | 0.0031 | 0.205 | 1.58 | 1.63 | 0.64 | 2.7 | Tl 77%, Ce 15% |
| 35.9 | A | 0.0356 | 1.41 | 11.5 | 11.3 | 0.58 | 17.5 | Tl 86% |
| 38.3 | A | 0.0001 | 0.458 | 3.21 | 3.53 | 0.75 | 4.8 | Tl 74% |
| 40.9 | A | 0.0262 | 1.61 | 12.4 | 12.1 | 0.63 | 14.5 | Tl 81% |
| 42.0 | A | 0.0016 | 1.22 | 8.64 | 9.57 | 0.74 | 10.9 | Tl 73% |
| 44.7 | A | 0.0144 | 0.430 | 3.66 | 3.34 | 0.54 | 3.4 | Tl 79% |
| 45.2 | A | 0.0687 | 1.10 | 10.8 | 10.9 | 0.44 | 10.8 | Tl 88% |
| 48.7 | A | 0.0264 | 0.454 | 4.37 | 4.35 | 0.45 | 3.8 | Tl 84% |
| 50.5 | A | 0.0241 | 1.23 | 9.68 | 9.87 | 0.61 | 7.9 | Tl 79% |
| 52.6 | A | 0.112 | 2.30 | 21.1 | 20.1 | 0.48 | 15.0 | Tl 74% |
| 56.2 | A | 0.0436 | 1.07 | 9.46 | 9.48 | 0.51 | 6.2 | Tl 83% |
| 57.9 | A | 0.109 | 1.50 | 15.4 | 15.7 | 0.41 | 9.8 | Tl 71% |
| 60.2 | A | 0.0277 | 2.18 | 16.5 | 15.4 | 0.66 | 8.9 | Tl 87% |
| 61.3 | A | 0.0122 | 4.01 | 28.6 | 28.3 | 0.73 | 15.8 | Tl 83% |
| 62.9 | A | 0.0167 | 1.51 | 11.3 | 12.1 | 0.67 | 6.4 | Tl 75% |
| 66.5 | A | 0.0070 | 1.32 | 9.54 | 10.1 | 0.71 | 4.8 | Tl 71% |
| 67.0 | A | 0.0300 | 7.26 | 52.2 | 52.4 | 0.72 | 24.8 | Tl 32%, Ce 31%, O 26% |
| 71.3 | A | 0.0147 | 1.30 | 9.74 | 10.1 | 0.67 | 4.3 | Tl 64%, O 22% |
| 73.1 | A | 0.136 | 2.80 | 25.7 | 27.0 | 0.48 | 10.9 | Tl 60%, Ce 19% |
| 74.8 | A | 0.840 | 2.46 | 55.0 | 59.1 | 0.16 | 22.8 | Tl 61% |
| 76.6 | A | 0.280 | 2.86 | 32.6 | 31.5 | 0.36 | 11.6 | Tl 54%, O 21% |
| 78.0 | A | 0.557 | 1.06 | 32.5 | 28.5 | 0.11 | 10.2 | Tl 86% |
| 79.6 | A | 0.0765 | 1.94 | 17.0 | 16.9 | 0.52 | 5.8 | Tl 66% |
| 84.2 | A | 0.0333 | 0.546 | 5.32 | 26.7 | 0.45 | 8.3 | Tl 47%, Zn 23%, Ce 16% |
| 84.9 | A | 2.81 | 0.592 | 130 | 109 | 0.01 | 33.4 | Tl 47%, Zn 33% |
| 88.4 | A | 0.0001 | 1.56 | 10.9 | 9.57 | 0.75 | 2.7 | Tl 40%, Zn 27%, O 17% |
| 92.3 | A | 0.0117 | 0.243 | 2.22 | 2.50 | 0.49 | 0.7 | Ce 46%, Zn 28% |
| 94.0 | A | 0.0173 | 1.19 | 9.13 | 8.70 | 0.64 | 2.2 | Zn 35%, Ce 29%, Tl 25% |
| 97.8 | A | 0.0297 | 0.548 | 5.17 | 5.19 | 0.47 | 1.2 | Ce 79% |
| 99.6 | A | 0.940 | 0.621 | 46.7 | 47.9 | 0.04 | 11.0 | Zn 49%, Ce 34% |
| 100.5 | A | 0.0091 | 0.316 | 2.62 | 2.66 | 0.57 | 0.6 | Ce 73%, Zn 20% |
| 101.1 | A | 0.554 | 2.36 | 41.4 | 40.0 | 0.21 | 8.9 | Ce 77% |
| 102.7 | A | 0.487 | 0.302 | 24.0 | 23.4 | 0.04 | 5.1 | Ce 58%, Zn 27% |
| 103.3 | A | 0.0231 | 0.171 | 2.24 | 2.38 | 0.30 | 0.5 | Ce 71% |
| 104.1 | A | 0.127 | 0.927 | 12.2 | 11.9 | 0.30 | 2.5 | Ce 73%, Zn 17% |
| 107.0 | A | 0.0014 | 0.686 | 4.86 | 4.56 | 0.73 | 0.9 | Ce 59%, Zn 27% |
| 107.6 | A | 0.188 | 0.582 | 12.5 | 12.7 | 0.16 | 2.5 | Ce 68%, Zn 21% |
| 108.7 | A | 0.0004 | 0.338 | 2.38 | 2.99 | 0.74 | 0.6 | Ce 59%, Zn 26% |
| 108.7 | A | 0.0033 | 0.679 | 4.91 | 4.38 | 0.71 | 0.9 | Ce 73%, Zn 16% |
| 111.2 | A | 0.263 | 0.755 | 17.1 | 18.3 | 0.15 | 3.4 | Ce 44%, Zn 43% |
| 111.8 | A | 0.555 | 1.53 | 35.7 | 34.4 | 0.15 | 6.4 | Zn 46%, Ce 41% |
| 117.1 | A | 0.0080 | 0.825 | 6.13 | 5.92 | 0.68 | 1.0 | Ce 47%, Zn 38% |
| 117.3 | A | 0.0725 | 0.905 | 9.59 | 9.69 | 0.39 | 1.7 | Zn 45%, Ce 40% |
| 121.5 | A | 0.0267 | 0.462 | 4.44 | 4.88 | 0.45 | 0.8 | Ce 58%, Zn 24%, O 16% |
| 122.1 | A | 0.182 | 0.473 | 11.5 | 9.75 | 0.14 | 1.6 | Ce 67%, Zn 22% |
| 123.2 | A | 0.417 | 0.743 | 24.0 | 26.5 | 0.10 | 4.1 | Ce 60%, Zn 26% |
| 124.6 | A | 0.0153 | 0.534 | 4.42 | 3.74 | 0.57 | 0.6 | Ce 56%, Zn 31% |
| 126.3 | A | 0.142 | 1.46 | 16.7 | 17.3 | 0.36 | 2.6 | Ce 50%, Zn 35% |
| 127.7 | A | 0.0019 | 0.324 | 2.35 | 2.42 | 0.70 | 0.4 | Ce 59%, Zn 31% |
| 129.2 | A | 0.0224 | 0.653 | 5.58 | 5.71 | 0.54 | 0.8 | Zn 54%, Ce 29% |
| 131.1 | A | 0.0498 | 0.363 | 4.78 | 4.64 | 0.29 | 0.7 | Ce 59%, Zn 29% |
| 132.2 | A | 0.0049 | 0.433 | 3.25 | 3.73 | 0.67 | 0.5 | Ce 53%, Zn 34% |
| 134.2 | A | 0.110 | 0.174 | 6.17 | 6.38 | 0.09 | 0.9 | Ce 77% |
| 135.3 | A | 0.0010 | 0.663 | 4.69 | 5.49 | 0.74 | 0.7 | Zn 48%, Ce 37% |
| 139.2 | A | 0.101 | 0.521 | 8.20 | 7.81 | 0.24 | 1.0 | Ce 55%, Zn 29% |
| 142.1 | A | 0.251 | 1.89 | 24.5 | 24.0 | 0.30 | 2.9 | Ce 43%, Zn 40% |
| 143.2 | A | 0.0818 | 1.14 | 11.7 | 11.7 | 0.41 | 1.4 | Zn 41%, Ce 25%, O 25% |
| 149.3 | A | 0.0386 | 1.95 | 15.4 | 19.3 | 0.61 | 2.2 | Ce 39%, O 32%, Zn 27% |
| 151.1 | A | 1.13 | 2.10 | 65.7 | 62.6 | 0.11 | 6.9 | Zn 43%, Ce 29%, O 25% |
| 157.1 | A | 0.269 | 2.54 | 29.9 | 29.5 | 0.34 | 3.0 | Ce 37%, Zn 33%, O 26% |
| 160.7 | A | 0.106 | 0.465 | 8.05 | 13.0 | 0.21 | 1.3 | Zn 36%, Ce 33%, O 29% |
| 161.2 | A | 0.467 | 1.28 | 30.0 | 25.3 | 0.15 | 2.5 | O 41%, Zn 37%, Ce 15% |
| 166.4 | A | 0.0261 | 4.43 | 32.2 | 33.1 | 0.70 | 3.1 | Zn 43%, O 28%, Ce 25% |
| 167.7 | A | 0.0446 | 5.94 | 43.6 | 43.0 | 0.69 | 4.0 | Zn 45%, O 30%, Ce 21% |
| 170.0 | A | 0.165 | 0.768 | 12.8 | 12.5 | 0.22 | 1.1 | O 81% |
| 171.5 | A | 0.0107 | 1.27 | 9.36 | 8.72 | 0.68 | 0.8 | O 42%, Ce 30%, Zn 25% |
| 180.0 | A | 0.358 | 4.89 | 50.3 | 46.5 | 0.41 | 3.8 | Zn 33%, O 33%, Ce 33% |
| 180.4 | A | 0.372 | 3.52 | 41.3 | 46.6 | 0.34 | 3.8 | Zn 47%, O 28%, Ce 21% |
| 184.3 | A | 0.0461 | 0.378 | 4.72 | 4.59 | 0.32 | 0.4 | O 61%, Ce 24% |
| 185.9 | A | 0.271 | 1.50 | 22.7 | 23.8 | 0.25 | 1.8 | Ce 55%, O 30% |
| 189.0 | A | 0.388 | 2.61 | 35.8 | 39.2 | 0.28 | 3.0 | Ce 48%, O 28%, Zn 21% |
| 191.4 | A | 0.329 | 1.21 | 23.3 | 24.9 | 0.19 | 1.8 | Ce 41%, O 38%, Zn 19% |
| 193.4 | A | 0.0080 | 1.67 | 12.1 | 12.4 | 0.71 | 0.9 | Ce 55%, O 29% |
| 195.8 | A | 0.0574 | 2.88 | 22.8 | 23.4 | 0.61 | 1.7 | O 73%, Ce 21% |
| 197.0 | A | 0.0005 | 4.33 | 30.4 | 28.3 | 0.75 | 2.0 | O 52%, Ce 35% |
| 200.1 | A | 0.466 | 1.98 | 34.8 | 35.6 | 0.21 | 2.4 | Ce 47%, O 29%, Zn 22% |
| 201.3 | A | 0.0295 | 1.96 | 15.1 | 14.5 | 0.64 | 1.0 | O 77% |
| 205.2 | A | 0.112 | 6.92 | 53.5 | 51.1 | 0.63 | 3.4 | O 65%, Ce 25% |
| 208.9 | A | 0.103 | 2.64 | 23.1 | 23.5 | 0.52 | 1.5 | Ce 58%, O 26% |
| 211.6 | A | 0.0816 | 2.72 | 22.7 | 23.6 | 0.56 | 1.5 | Ce 40%, O 36%, Zn 23% |
| 213.3 | A | 0.439 | 5.39 | 57.5 | 52.6 | 0.39 | 3.3 | Ce 45%, O 40% |
| 218.4 | A | 0.356 | 3.30 | 39.1 | 38.4 | 0.34 | 2.3 | O 59%, Ce 23%, Zn 17% |
| 221.9 | A | 0.128 | 4.62 | 38.1 | 50.4 | 0.57 | 2.9 | O 64%, Ce 21% |
| 222.7 | A | 0.142 | 5.65 | 46.0 | 33.5 | 0.58 | 1.9 | O 51%, Ce 27%, Zn 20% |
| 224.5 | A | 0.413 | 6.35 | 63.0 | 57.1 | 0.43 | 3.3 | O 52%, Ce 36% |
| 226.2 | A | 0 | 1.07 | 7.50 | 17.4 | 0.75 | 1.0 | O 79% |
| 227.8 | A | 0.0173 | 12.7 | 89.9 | 85.9 | 0.74 | 4.8 | O 63%, Ce 27% |
| 232.2 | A | 0.0431 | 1.14 | 9.95 | 10.1 | 0.53 | 0.5 | O 69%, Ce 21% |
| 234.3 | A | 0.204 | 5.24 | 45.8 | 41.6 | 0.52 | 2.2 | O 63%, Ce 29% |
| 236.2 | A | 0.864 | 3.55 | 63.7 | 62.0 | 0.20 | 3.3 | O 72%, Ce 21% |
| 239.2 | A | 1.44 | 8.53 | 125 | 91.2 | 0.26 | 4.7 | O 53%, Ce 24%, Zn 22% |
| 239.9 | A | 0.707 | 10.8 | 108 | 94.3 | 0.43 | 4.8 | O 60%, Ce 21%, Zn 18% |
| 240.9 | A | 0.0080 | 2.30 | 16.5 | 36.5 | 0.72 | 1.9 | O 75%, Ce 17% |
| 242.3 | A | 0.586 | 3.58 | 51.4 | 59.3 | 0.26 | 3.0 | O 71%, Ce 18% |
| 246.3 | A | 0.0126 | 8.62 | 60.9 | 74.4 | 0.74 | 3.6 | O 67%, Ce 20% |
| 251.1 | A | 0.0010 | 8.10 | 56.7 | 66.8 | 0.75 | 3.2 | O 71%, Ce 18% |
| 251.8 | A | 1.15 | 11.9 | 135 | 112 | 0.36 | 5.3 | O 70%, Ce 20% |
| 253.7 | A | 0.191 | 5.79 | 49.1 | 63.8 | 0.55 | 3.0 | O 66%, Ce 26% |
| 257.0 | A | 0.0025 | 5.49 | 38.6 | 49.3 | 0.75 | 2.3 | O 69%, Ce 16% |
| 259.7 | A | 2.46 | 9.61 | 178 | 141 | 0.19 | 6.4 | O 75% |
| 261.0 | A | 0.738 | 5.01 | 68.2 | 140 | 0.28 | 6.3 | O 76% |
| 264.5 | A | 6.28 | 14.2 | 382 | 269 | 0.13 | 11.8 | O 77%, Zn 15% |
| 268.4 | A | 0.371 | 7.86 | 71.7 | 117 | 0.49 | 5.0 | O 76% |
| 269.1 | A | 0.249 | 14.8 | 115 | 129 | 0.63 | 5.5 | O 78% |
| 271.1 | A | 5.68 | 13.9 | 353 | 267 | 0.13 | 11.3 | O 68%, Ce 19% |
| 276.7 | A | 1.80 | 1.81 | 93.5 | 92.6 | 0.06 | 3.8 | O 52%, Ce 30%, Zn 18% |
| 279.5 | A | 0 | 10.6 | 74.1 | 78.4 | 0.75 | 3.2 | O 76% |
| 281.3 | A | 0.0202 | 14.9 | 105 | 94.8 | 0.74 | 3.8 | O 82% |
| 287.9 | A | 0.123 | 12.9 | 96.1 | 114 | 0.68 | 4.4 | O 86% |
| 289.0 | A | 0.260 | 2.34 | 28.1 | 39.8 | 0.33 | 1.5 | O 84% |
| 293.2 | A | 0.0421 | 36.7 | 259 | 256 | 0.74 | 9.6 | O 89% |
| 297.2 | A | 1.05 | 3.47 | 71.7 | 65.1 | 0.17 | 2.4 | O 86% |
| 301.8 | A | 0.0999 | 11.6 | 85.5 | 87.4 | 0.68 | 3.1 | O 90% |
| 306.8 | A | 0 | 29.1 | 204 | 184 | 0.75 | 6.4 | O 93% |
| 310.3 | A | 0.346 | 7.30 | 66.7 | 83.7 | 0.49 | 2.9 | O 88% |
| 315.6 | A | 0.0834 | 17.5 | 126 | 119 | 0.71 | 4.0 | O 92% |
| 328.9 | A | 0.0006 | 7.06 | 49.4 | 45.6 | 0.75 | 1.4 | O 91% |
| 330.0 | A | 0.770 | 8.89 | 96.9 | 56.5 | 0.38 | 1.8 | O 91% |
| 333.6 | A | 0.560 | 1.19 | 33.6 | 69.8 | 0.12 | 2.2 | O 93% |
| 337.1 | A | 0.271 | 14.6 | 114 | 79.8 | 0.62 | 2.4 | O 93% |
| 338.3 | A | 0.226 | 9.90 | 79.5 | 62.3 | 0.60 | 1.9 | O 95% |
| 341.6 | A | 0.252 | 5.19 | 47.6 | 68.9 | 0.49 | 2.1 | O 96% |
| 345.2 | A | 0.0013 | 8.87 | 62.2 | 59.4 | 0.75 | 1.7 | O 97% |
| 347.2 | A | 0.0132 | 7.53 | 53.3 | 63.1 | 0.74 | 1.8 | O 97% |
| 348.2 | A | 0.0008 | 2.05 | 14.4 | 74.1 | 0.75 | 2.2 | O 96% |
| 349.0 | A | 3.90 | 26.1 | 358 | 261 | 0.28 | 7.5 | O 92% |
| 351.9 | A | 0.324 | 10.7 | 89.8 | 128 | 0.56 | 3.6 | O 96% |
| 352.8 | A | 0.513 | 15.0 | 128 | 114 | 0.54 | 3.2 | O 94% |
| 357.9 | A | 0.0997 | 6.80 | 52.1 | 63.0 | 0.64 | 1.8 | O 96% |
| 359.4 | A | 1.70 | 15.6 | 186 | 171 | 0.34 | 4.7 | O 94% |
| 365.1 | A | 0.202 | 4.08 | 37.7 | 48.1 | 0.48 | 1.3 | O 95% |
| 365.9 | A | 1.25 | 15.0 | 162 | 115 | 0.39 | 3.1 | O 93% |
| 368.6 | A | 0.0024 | 0.443 | 3.21 | 33.9 | 0.71 | 0.9 | O 97% |
| 371.6 | A | 0.367 | 19.5 | 153 | 117 | 0.62 | 3.1 | O 89% |
| 371.7 | A | 1.05 | 8.05 | 103 | 114 | 0.30 | 3.0 | O 94% |
| 374.1 | A | 3.38 | 26.0 | 334 | 326 | 0.30 | 8.5 | O 94% |
| 384.6 | A | 4.24 | 6.66 | 237 | 291 | 0.09 | 7.3 | O 96% |
| 385.9 | A | 4.36 | 32.5 | 424 | 357 | 0.30 | 8.9 | O 93% |
| 392.3 | A | 11.6 | 17.6 | 644 | 473 | 0.09 | 11.6 | O 92% |
| 395.6 | A | 0.390 | 88.4 | 636 | 557 | 0.71 | 13.4 | O 93% |
| 403.8 | A | 7.55 | 14.8 | 443 | 440 | 0.11 | 10.3 | O 93% |
| 404.4 | A | 2.07 | 16.4 | 208 | 214 | 0.31 | 5.0 | O 96% |
| 408.5 | A | 0.0114 | 14.7 | 103 | 266 | 0.74 | 6.1 | O 91% |
| 410.2 | A | 1.14 | 111 | 829 | 777 | 0.67 | 17.8 | O 95% |
| 417.7 | A | 12.3 | 44.6 | 865 | 803 | 0.18 | 18.0 | O 94% |
| 422.9 | A | 0.0079 | 16.7 | 117 | 285 | 0.75 | 6.3 | O 93%; stretches Zn–O |
| 426.0 | A | 0.0218 | 211 | 1476 | 1239 | 0.75 | 26.9 | O 98% |
| 427.3 | A | 0.0588 | 174 | 1218 | 1154 | 0.75 | 25.0 | O 98% |
| 431.1 | A | 2.46 | 120 | 950 | 973 | 0.61 | 20.8 | O 98% |
| 432.3 | A | 5.00 | 90.5 | 858 | 710 | 0.46 | 15.1 | O 95% |
| 434.7 | A | 0.255 | 57.7 | 415 | 464 | 0.71 | 9.8 | O 98% |
| 437.9 | A | 6.23 | 2.18 | 296 | 321 | 0.02 | 6.7 | O 97% |
| 440.6 | A | 2.38 | 65.1 | 563 | 527 | 0.53 | 10.9 | O 97% |
| 441.6 | A | 0.162 | 15.9 | 118 | 189 | 0.67 | 3.9 | O 98% |
| 445.1 | A | 1.04 | 10.3 | 119 | 144 | 0.35 | 3.0 | O 96% |
| 446.3 | A | 0.388 | 17.1 | 137 | 210 | 0.60 | 4.3 | O 98% |
| 447.4 | A | 1.08 | 24.9 | 223 | 252 | 0.50 | 5.1 | O 97% |
| 450.6 | A | 8.34 | 10.4 | 448 | 378 | 0.07 | 7.6 | O 96% |
| 458.6 | A | 2.13 | 14.7 | 198 | 161 | 0.29 | 3.2 | O 95% |
| 459.8 | A | 1.16 | 17.6 | 176 | 209 | 0.43 | 4.1 | O 95%; stretches Zn–O |
| 471.9 | A | 0.389 | 6.47 | 62.8 | 93.3 | 0.45 | 1.8 | O 90%; stretches Zn–O |
| 476.8 | A | 1.30 | 18.1 | 185 | 138 | 0.41 | 2.6 | O 88%; stretches Zn–O |
| 480.2 | A | 0.130 | 13.7 | 102 | 107 | 0.68 | 2.0 | O 94%; stretches Zn–O |
| 486.5 | A | 0.347 | 7.19 | 65.9 | 102 | 0.49 | 1.8 | O 95%; stretches Zn–O |
| 499.5 | A | 0.352 | 6.46 | 61.1 | 666 | 0.46 | 11.6 | O 96%; stretches Zn–O |
| 504.6 | A | 148 | 63.3 | 7106 | 5802 | 0.03 | 100.0 | O 93% |
| 511.3 | A | 25.8 | 32.8 | 1388 | 1162 | 0.08 | 19.7 | O 93%; stretches Zn–O |
| 516.8 | A | 8.25 | 3.77 | 397 | 389 | 0.03 | 6.5 | O 97%; stretches Zn–O |
| 522.6 | A | 5.77 | 6.10 | 302 | 536 | 0.06 | 8.8 | O 90%; stretches Zn–O |
| 525.7 | A | 1.34 | 6.87 | 108 | 105 | 0.23 | 1.7 | O 97% |
| 528.8 | A | 25.7 | 7.47 | 1208 | 604 | 0.02 | 9.8 | O 88%; stretches Zn–O |
| 529.9 | A | 0.393 | 3.04 | 39.0 | 241 | 0.31 | 3.9 | O 94% |
| 533.5 | A | 0.344 | 6.41 | 60.4 | 57.2 | 0.47 | 0.9 | O 96% |
| 541.1 | A | 0.375 | 2.46 | 34.1 | 84.2 | 0.28 | 1.3 | O 95% |
| 544.9 | A | 0.960 | 6.89 | 91.4 | 115 | 0.29 | 1.8 | O 96% |
| 556.4 | A | 2.93 | 5.39 | 170 | 136 | 0.11 | 2.1 | O 88%; stretches Zn–O |
| 564.1 | A | 49.7 | 15.7 | 2349 | 2337 | 0.02 | 34.7 | O 96% |
| 569.0 | A | 7.88 | 21.8 | 508 | 494 | 0.15 | 7.3 | O 98% |
| 571.4 | A | 0.106 | 5.29 | 41.8 | 42.7 | 0.61 | 0.6 | O 100% |
| 583.3 | A | 48.4 | 7.71 | 2232 | 2226 | 0.01 | 31.6 | O 98%; stretches Zn–O |
| 595.0 | A | 3.63 | 6.77 | 211 | 198 | 0.11 | 2.7 | O 94%; stretches Zn–O |
| 609.9 | A | 0.390 | 9.29 | 82.6 | 82.5 | 0.51 | 1.1 | O 95%; stretches Zn–O |
| 613.0 | A | 0.0085 | 4.30 | 30.5 | 35.6 | 0.73 | 0.5 | O 95%; stretches Zn–O |
| 633.7 | A | 28.7 | 16.5 | 1406 | 1655 | 0.04 | 21.1 | O 96%; stretches Zn–O |
| 643.9 | A | 23.8 | 4.50 | 1102 | 875 | 0.01 | 10.9 | O 95%; stretches Zn–O |
| 665.0 | A | 31.2 | 10.0 | 1475 | 1415 | 0.02 | 17.0 | O 97%; stretches Zn–O |

The Raman tensors are static ones, which hold for a laser well below the crystal's electronic transitions. On its k-mesh, r²SCAN+rVV10 gives a gap of 0.91 eV and a smallest direct gap of 0.94 eV. The r²SCAN run for the field gives a gap of 0.91 eV on its own mesh. The laser's 2.33 eV is above every gap calculated here, so the crystal is likely to absorb the light and scatter it resonantly.

These gaps are only a guide to where absorption starts, since semilocal functionals tend to make gaps too small, a k-mesh can miss the band edges, and excitons are left out. The modes' frequencies and symmetries don't depend on the laser, but the strengths are those of scattering far from resonance, and a spectrum measured with this laser may have different ones.

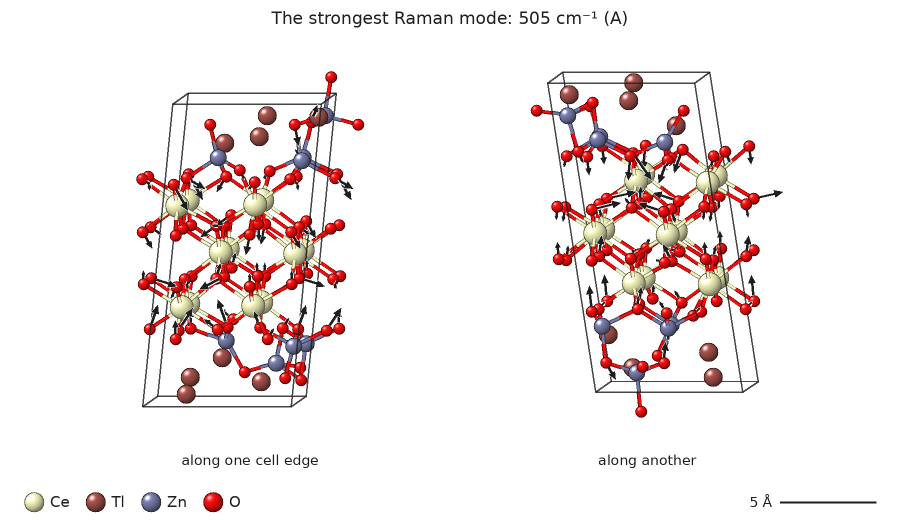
The strongest Raman mode of polymorph S1 of Ce3Tl2Zn2O9, at 505 cm⁻¹ (A). Its kinetic energy and motion: O 93%. The arrows give the atoms' displacements, much enlarged and seen along two edges of the cell. Those under 15% of the largest are left out.

With each line a Lorentzian of 6 cm⁻¹, an assumed width, the spectrum's peaks are as follows, in % of the tallest.

| cm⁻¹ | Height |
| --- | --- |
| 27 | 19.1 |
| 36 | 34.2 |
| 42 | 40.0 |
| 52 | 35.2 |
| 61 | 45.7 |
| 67 | 46.8 |
| 75 | 54.7 |
| 84 | 49.8 |
| 101 | 28.1 |
| 111 | 16.1 |
| 123 | 10.8 |
| 142 | 7.2 |
| 151 | 10.6 |
| 158 | 7.5 |
| 161 | 7.8 |
| 167 | 9.5 |
| 180 | 9.6 |
| 190 | 7.6 |
| 197 | 7.5 |
| 200 | 7.4 |
| 205 | 7.1 |
| 213 | 7.7 |
| 224 | 11.3 |
| 240 | 16.6 |
| 246 | 11.1 |
| 252 | 15.4 |
| 264 | 22.6 |
| 270 | 23.9 |
| 289 | 10.9 |
| 293 | 13.5 |
| 302 | 8.0 |
| 307 | 10.1 |
| 315 | 6.6 |
| 338 | 8.0 |
| 349 | 16.1 |
| 359 | 10.4 |
| 373 | 15.5 |
| 386 | 20.0 |
| 395 | 23.6 |
| 404 | 24.7 |
| 410 | 30.5 |
| 418 | 30.0 |
| 427 | 63.7 |
| 431 | 56.1 |
| 446 | 21.4 |
| 459 | 10.6 |
| 478 | 6.6 |
| 504 | 100.0 |
| 522 | 17.1 |
| 529 | 18.0 |
| 542 | 5.1 |
| 544 | 5.1 |
| 564 | 35.9 |
| 583 | 31.2 |
| 594 | 5.4 |
| 610 | 2.6 |
| 634 | 21.0 |
| 644 | 12.3 |
| 665 | 16.3 |

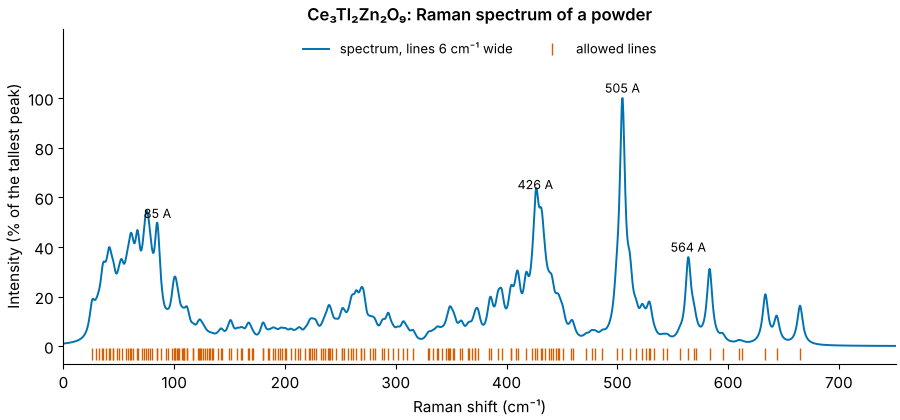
The Stokes Raman spectrum of a powder of polymorph S1 of Ce3Tl2Zn2O9, for a laser at 532 nm and 300 K, with resonance left out, with an assumed width of 6 cm⁻¹. The ticks mark every real line that symmetry allows.

## Error bars

The program's bound of 4.92 Å² is 10% of the largest slope, 49.1 Å². An area goes as a slope's square, so the strongest lines' areas are within about 21%, and weak lines' less well.

The error bars are numerical, and rounded up. They leave out the functional's own error, which is usually the larger, and all effects of temperature.

```
Our DFT code, r²SCAN, the Raman tensors by third-order perturbation theory: 64 atoms (P1 at rest), 3×3×2 k-points, 500 eV, 32.4 min on one NVIDIA GB200 GPU
```

## Limits

The polarisability is the static one. Widths are assumed, and overtones and longitudinal lines are left out.
